# Local structure and the atoms' vibrations: LiCrGaCuCl6, polymorph F1

The nominal charges in LiCrGaCuCl6 are Li +1, Cr +3, Ga +1, Cu +1 and Cl -1.

The phonons here are calculated in the learned interatomic potential that was used for the structure search.

Total scattering and X-ray absorption fine structure see distances between atoms, blurred by vibration. Neighbours tend to move together, so the blur is less than their separate motions would give. For two atoms joined by the unit vector d, the mean square relative displacement is σ² = d·U₁·d + d·U₂·d − 2⟨(d·u₁)(d·u₂)⟩, where U is an atom's own mean square displacement and the last term is summed over all the phonons with their phases.

Polymorph F1's values are those of ordering F1-1 (P1, 20 atoms) alone. It stands for 100% of the weight at 300 K, which is its own and that of any other orderings that weren't calculated and are assigned to it. It is periodic, so disorder among the sites isn't included.

## Polymorph F1

The phonons are the learned potential's, from a supercell of 1960 atoms and a mesh of 12×12×6 wave vectors. Distances are those of its static structure, with no thermal expansion.

### Near contacts

Each row is a set of contacts that symmetry makes equal, in the first shell of its two elements. Two elements are listed if their shortest distance is within 1.25 times the larger of their nearest-neighbour distances. A shell ends at the widest gap in their distances that begins within 1.35 times the shortest. σ² is in Å². The last column is the share of the two atoms' separate motion at 300 K that their moving together removes.

| Pair | Length (Å) | In the primitive cell | σ² at 20 K | σ² at 100 K | σ² at 200 K | σ² at 300 K | σ² at 450 K | σ² at 600 K | Correlation |
| --- | --- | --- | --- | --- | --- | --- | --- | --- | --- |
| Li–Cl | 2.464 | 1 | 0.0109 | 0.0121 | 0.0163 | 0.0217 | 0.0308 | 0.0401 | 55% |
| Li–Cl | 2.473 | 1 | 0.0124 | 0.0137 | 0.0189 | 0.0256 | 0.0366 | 0.0479 | 59% |
| Li–Cl | 2.476 | 1 | 0.0113 | 0.0125 | 0.0171 | 0.0230 | 0.0326 | 0.0426 | 53% |
| Li–Cl | 2.489 | 1 | 0.0129 | 0.0143 | 0.0202 | 0.0275 | 0.0394 | 0.0517 | 58% |
| Li–Cl | 2.509 | 1 | 0.0113 | 0.0129 | 0.0177 | 0.0240 | 0.0341 | 0.0446 | 48% |
| Li–Cl | 2.515 | 1 | 0.0116 | 0.0132 | 0.0183 | 0.0247 | 0.0353 | 0.0461 | 47% |
| Li–Cl | 2.521 | 1 | 0.0143 | 0.0165 | 0.0243 | 0.0337 | 0.0487 | 0.0640 | 38% |
| Li–Cl | 2.526 | 1 | 0.0142 | 0.0165 | 0.0242 | 0.0335 | 0.0484 | 0.0637 | 37% |
| Li–Cl | 2.615 | 1 | 0.0146 | 0.0176 | 0.0265 | 0.0370 | 0.0537 | 0.0707 | 36% |
| Li–Cl | 2.653 | 1 | 0.0156 | 0.0198 | 0.0306 | 0.0432 | 0.0628 | 0.0829 | 30% |
| Li–Cl | 2.731 | 1 | 0.0159 | 0.0219 | 0.0350 | 0.0497 | 0.0727 | 0.0961 | 10% |
| Li–Cl | 2.736 | 1 | 0.0161 | 0.0222 | 0.0356 | 0.0507 | 0.0742 | 0.0980 | 11% |
| Cr–Cl | 2.383 | 1 | 0.0028 | 0.0029 | 0.0038 | 0.0049 | 0.0069 | 0.0089 | 82% |
| Cr–Cl | 2.386 | 1 | 0.0028 | 0.0030 | 0.0038 | 0.0050 | 0.0070 | 0.0091 | 83% |
| Cr–Cl | 2.388 | 1 | 0.0028 | 0.0030 | 0.0038 | 0.0051 | 0.0071 | 0.0092 | 82% |
| Cr–Cl | 2.401 | 1 | 0.0028 | 0.0030 | 0.0038 | 0.0051 | 0.0071 | 0.0092 | 82% |
| Cr–Cl | 2.404 | 1 | 0.0028 | 0.0030 | 0.0039 | 0.0051 | 0.0071 | 0.0093 | 82% |
| Cr–Cl | 2.420 | 1 | 0.0030 | 0.0033 | 0.0044 | 0.0059 | 0.0083 | 0.0108 | 80% |
| Cr–Cl | 2.421 | 1 | 0.0031 | 0.0035 | 0.0049 | 0.0066 | 0.0093 | 0.0122 | 77% |
| Cr–Cl | 2.428 | 1 | 0.0032 | 0.0035 | 0.0047 | 0.0063 | 0.0090 | 0.0117 | 78% |
| Cr–Cl | 2.650 | 1 | 0.0045 | 0.0055 | 0.0085 | 0.0120 | 0.0175 | 0.0230 | 66% |
| Cr–Cl | 2.725 | 1 | 0.0052 | 0.0071 | 0.0117 | 0.0168 | 0.0247 | 0.0327 | 54% |
| Cr–Cl | 2.792 | 1 | 0.0057 | 0.0080 | 0.0134 | 0.0193 | 0.0285 | 0.0377 | 45% |
| Cr–Cl | 2.810 | 1 | 0.0058 | 0.0083 | 0.0140 | 0.0203 | 0.0299 | 0.0396 | 43% |
| Cu–Cl | 2.247 | 1 | 0.0030 | 0.0034 | 0.0047 | 0.0064 | 0.0092 | 0.0120 | 84% |
| Cu–Cl | 2.269 | 1 | 0.0033 | 0.0041 | 0.0061 | 0.0085 | 0.0123 | 0.0162 | 84% |
| Cu–Cl | 2.272 | 1 | 0.0034 | 0.0043 | 0.0064 | 0.0089 | 0.0129 | 0.0169 | 85% |
| Cu–Cl | 2.283 | 1 | 0.0035 | 0.0046 | 0.0071 | 0.0100 | 0.0145 | 0.0191 | 79% |
| Cu–Cl | 2.298 | 1 | 0.0036 | 0.0044 | 0.0066 | 0.0092 | 0.0133 | 0.0175 | 81% |
| Cu–Cl | 2.325 | 1 | 0.0042 | 0.0066 | 0.0110 | 0.0159 | 0.0233 | 0.0309 | 76% |
| Cu–Cl | 2.689 | 1 | 0.0190 | 0.0683 | 0.1342 | 0.2005 | 0.3003 | 0.4002 | 2% |
| Cu–Cl | 2.739 | 1 | 0.0145 | 0.0443 | 0.0861 | 0.1284 | 0.1921 | 0.2559 | 8% |
| Ga–Cl | 2.228 | 1 | 0.0021 | 0.0022 | 0.0027 | 0.0034 | 0.0046 | 0.0060 | 90% |
| Ga–Cl | 2.232 | 1 | 0.0022 | 0.0022 | 0.0027 | 0.0034 | 0.0047 | 0.0061 | 90% |
| Ga–Cl | 2.245 | 1 | 0.0023 | 0.0024 | 0.0030 | 0.0038 | 0.0053 | 0.0068 | 89% |
| Ga–Cl | 2.251 | 1 | 0.0023 | 0.0024 | 0.0030 | 0.0039 | 0.0054 | 0.0070 | 88% |
| Ga–Cl | 2.258 | 1 | 0.0023 | 0.0025 | 0.0032 | 0.0042 | 0.0058 | 0.0075 | 88% |
| Ga–Cl | 2.260 | 1 | 0.0024 | 0.0025 | 0.0031 | 0.0040 | 0.0055 | 0.0072 | 88% |
| Ga–Ga | 2.401 | 1 | 0.0017 | 0.0018 | 0.0024 | 0.0032 | 0.0045 | 0.0058 | 89% |

Where a shell is narrow, a measurement sees its thermal σ² and the static variance of its lengths added together. By kind, and split at any gap of over 0.2 Å, these are:

| Pair | Contacts in the primitive cell | Mean length (Å) | Static variance (Å²) | Thermal σ² at 20 K (Å²) | At 300 K | Range of lengths (Å) | Range of σ² at 300 K |
| --- | --- | --- | --- | --- | --- | --- | --- |
| Li–Cl | 12 | 2.559 | 0.0090 | 0.0134 | 0.0329 | 2.464 to 2.736 | 0.0217 to 0.0507 |
| Cr–Cl from 2.38 Å | 8 | 2.404 | 0.0003 | 0.0029 | 0.0055 | 2.383 to 2.428 | 0.0049 to 0.0066 |
| Cr–Cl from 2.65 Å | 4 | 2.744 | 0.0040 | 0.0053 | 0.0171 | 2.650 to 2.810 | 0.0120 to 0.0203 |
| Cu–Cl from 2.25 Å | 6 | 2.282 | 0.0006 | 0.0035 | 0.0098 | 2.247 to 2.325 | 0.0064 to 0.0159 |
| Cu–Cl from 2.69 Å | 2 | 2.714 | 0.0006 | 0.0168 | 0.1645 | 2.689 to 2.739 | 0.1284 to 0.2005 |
| Ga–Cl | 6 | 2.246 | 0.0001 | 0.0023 | 0.0038 | 2.228 to 2.260 | 0.0034 to 0.0042 |
| Ga–Ga | 1 | 2.401 | 0.0000 | 0.0017 | 0.0032 | 2.401 to 2.401 | 0.0032 to 0.0032 |

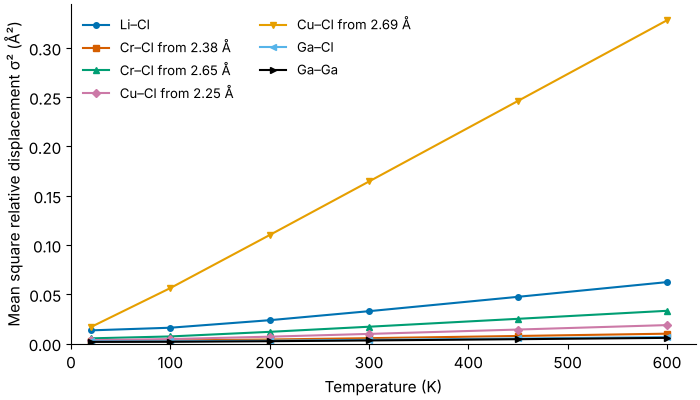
The mean σ² of each kind of near contact in F1. A stiff bond has a small value that rises slowly.

### Pair distribution

Every pair within 13.5 Å adds a Gaussian of variance σ² at its distance. With ρᵢⱼ(r) the pairs of two elements per Å and per atom, each counted from both of its atoms, ρ the atoms per Å³ and w an element's weight, G(r) = Σ wᵢ·wⱼ·ρᵢⱼ(r)/(⟨w⟩²·r) − 4πr·ρ. Here ρ = 1/22.627. For X-rays w is taken as the atomic number, and for neutrons it is the natural element's scattering length in pymatgen's table. That length is negative for Li, whose pairs with the other elements give negative peaks. At 300 K, in 1/Å²:

| r (Å) | X-rays | neutrons |
| --- | --- | --- |
| 1.20 | −0.67 | −0.67 |
| 1.30 | −0.72 | −0.72 |
| 1.40 | −0.78 | −0.78 |
| 1.50 | −0.83 | −0.83 |
| 1.60 | −0.88 | −0.88 |
| 1.70 | −0.94 | −0.94 |
| 1.80 | −0.99 | −0.99 |
| 1.90 | −1.03 | −1.04 |
| 2.00 | −1.05 | −1.06 |
| 2.10 | −0.65 | −0.71 |
| 2.20 | 2.03 | 1.59 |
| 2.30 | 2.91 | 1.93 |
| 2.40 | 2.45 | 0.61 |
| 2.50 | 0.12 | −0.90 |
| 2.60 | −0.80 | −1.39 |
| 2.70 | −0.85 | −1.34 |
| 2.80 | −1.00 | −1.35 |
| 2.90 | −1.24 | −1.44 |
| 3.00 | −1.44 | −1.53 |
| 3.10 | −1.51 | −1.50 |
| 3.20 | −1.35 | −1.09 |
| 3.30 | −0.84 | −0.05 |
| 3.40 | 0.06 | 1.60 |
| 3.50 | 1.06 | 3.12 |
| 3.60 | 1.56 | 3.59 |
| 3.70 | 1.69 | 3.19 |
| 3.80 | 1.78 | 2.64 |
| 3.90 | 1.57 | 1.94 |
| 4.00 | 0.86 | 0.86 |
| 4.10 | 0.12 | −0.19 |
| 4.20 | −0.21 | −0.77 |
| 4.30 | −0.20 | −0.95 |
| 4.40 | −0.17 | −1.02 |
| 4.50 | −0.32 | −1.17 |
| 4.60 | −0.60 | −1.30 |
| 4.70 | −0.84 | −1.16 |
| 4.80 | −1.01 | −0.95 |
| 4.90 | −1.24 | −1.05 |
| 5.00 | −1.33 | −1.10 |
| 5.10 | −1.21 | −0.91 |
| 5.20 | −0.92 | −0.59 |
| 5.30 | −0.39 | −0.15 |
| 5.40 | 0.35 | 0.33 |
| 5.50 | 0.98 | 0.53 |
| 5.60 | 1.19 | 0.26 |
| 5.70 | 1.02 | −0.25 |
| 5.80 | 0.67 | −0.60 |
| 5.90 | 0.31 | −0.55 |
| 6.00 | 0.19 | −0.01 |
| 6.10 | 0.52 | 0.99 |
| 6.20 | 1.16 | 2.11 |
| 6.30 | 1.55 | 2.69 |
| 6.40 | 1.28 | 2.26 |
| 6.50 | 0.58 | 1.13 |
| 6.60 | −0.04 | −0.02 |
| 6.70 | −0.45 | −0.77 |
| 6.80 | −0.81 | −1.19 |
| 6.90 | −1.15 | −1.38 |
| 7.00 | −1.32 | −1.33 |
| 7.10 | −1.20 | −1.00 |
| 7.20 | −0.83 | −0.48 |
| 7.30 | −0.30 | 0.08 |
| 7.40 | 0.30 | 0.52 |
| 7.50 | 0.83 | 0.73 |
| 7.60 | 1.09 | 0.67 |
| 7.70 | 0.95 | 0.43 |
| 7.80 | 0.57 | 0.18 |
| 7.90 | 0.21 | 0.07 |
| 8.00 | 0.01 | 0.13 |

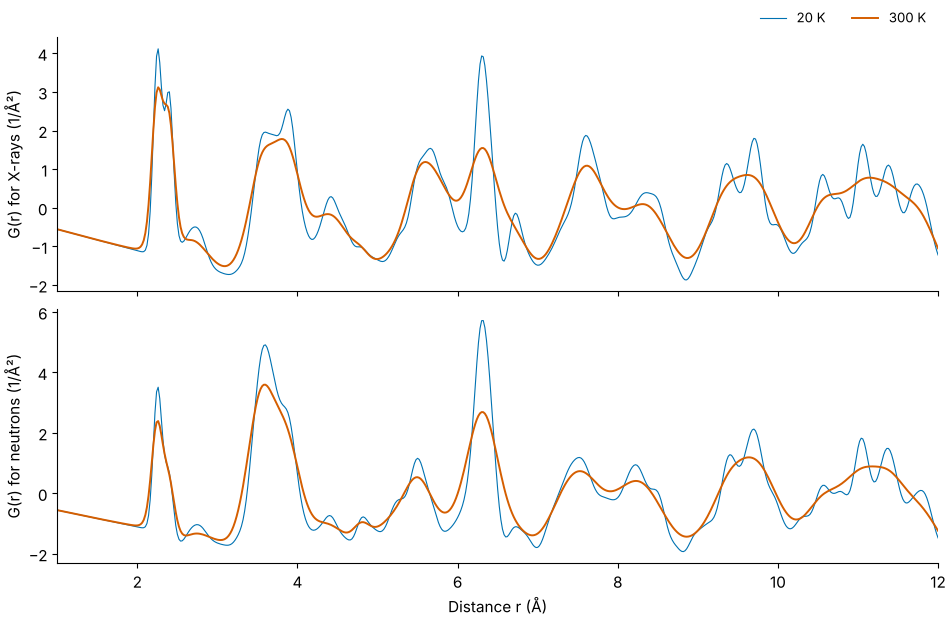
The reduced pair distribution function of F1 at 20 and 300 K, weighted for X-rays and for neutrons. The peaks' widths come from harmonic vibration alone, with no instrument's blur.

### Kinetic energies and isotopes

An atom's kinetic energy K is half of its share of every mode's energy, and its mean force constant is its mass times its mean square angular frequency. K exceeds the classical 3kT/2 by an amount that, when hot, goes as the force constant over the mass, so among one element's sites the stiffest draws the heavy isotopes most. Modes too soft to count elsewhere are given their classical energy here. For a nominal isotope one unit heavier than the element's mean mass m, whether or not it has one, ln β = (K/kT − 3/2)/(m + 1), to first order in the mass. For the first site below at 300 K that is (43.137/25.852 − 1.5)/(6.94 + 1) = 21.24×10⁻³. Between two phases at equilibrium the difference of their 1000 ln β is the vibrational part of the fractionation, per thousand. In the heaviest elements the nucleus's size matters more.

| Element | Atoms | Nearest neighbour (Å) | K at 20 K (meV) | K at 300 K | K at 600 K | Force constant (N/m) | 1000 ln β at 300 K | At 600 K |
| --- | --- | --- | --- | --- | --- | --- | --- | --- |
| Li | 1 | 2.464 | 21.975 | 43.137 | 79.781 | 25 | 21.24 | 5.42 |
| Li | 1 | 2.476 | 21.794 | 43.050 | 79.736 | 24 | 20.81 | 5.31 |
| Cl | 1 | 2.283 | 17.072 | 41.603 | 78.991 | 81 | 3.00 | 0.76 |
| Cl | 1 | 2.251 | 14.951 | 41.327 | 78.859 | 74 | 2.71 | 0.69 |
| Cl | 1 | 2.420 | 15.604 | 41.342 | 78.860 | 74 | 2.72 | 0.69 |
| Cl | 1 | 2.298 | 19.036 | 42.338 | 79.372 | 103 | 3.78 | 0.96 |
| Cl | 1 | 2.247 | 18.068 | 42.010 | 79.203 | 93 | 3.43 | 0.87 |
| Cl | 1 | 2.388 | 16.075 | 41.324 | 78.849 | 73 | 2.70 | 0.69 |
| Cl | 1 | 2.245 | 14.823 | 41.310 | 78.851 | 73 | 2.69 | 0.69 |
| Cl | 1 | 2.258 | 16.653 | 41.740 | 79.069 | 86 | 3.14 | 0.80 |
| Cl | 1 | 2.232 | 16.654 | 41.984 | 79.200 | 93 | 3.40 | 0.87 |
| Cl | 1 | 2.383 | 16.038 | 41.328 | 78.852 | 73 | 2.71 | 0.69 |
| Cl | 1 | 2.260 | 15.039 | 41.281 | 78.833 | 72 | 2.66 | 0.68 |
| Cl | 1 | 2.228 | 17.110 | 42.072 | 79.244 | 96 | 3.50 | 0.90 |
| Cr | 1 | 2.383 | 17.501 | 42.114 | 79.264 | 142 | 2.43 | 0.62 |
| Cr | 1 | 2.388 | 17.402 | 42.027 | 79.218 | 138 | 2.37 | 0.61 |
| Cu | 1 | 2.247 | 8.907 | 39.849 | 78.099 | 55 | 0.64 | 0.16 |
| Cu | 1 | 2.269 | 8.321 | 39.743 | 78.045 | 49 | 0.58 | 0.15 |
| Ga | 1 | 2.228 | 17.537 | 42.334 | 79.384 | 204 | 1.94 | 0.50 |
| Ga | 1 | 2.245 | 17.183 | 42.201 | 79.314 | 196 | 1.87 | 0.48 |

## Limits

As a test, six supercells were drawn from the harmonic phonons' own distribution of displacements, with zero-point motion. This is the rms force that the harmonic constants miss in them, as a share of the whole, at the first of 100, 300 and 600 K where it passes 40%. The test's supercell is smaller than the phonons', and has harmonic constants of its own. A large share need not shift an element's mean frequency much.

| T (K) | All atoms of F1 | Li | Cl | Cr | Cu | Ga |
| --- | --- | --- | --- | --- | --- | --- |
| 100 | 28% | 31% | 28% | 20% | 56% | 18% |
| 300 | 88% | 51% | 88% | 29% | 98% | 28% |

The motion is harmonic, so the peaks are symmetric. These values have no error bar of their own. The potential has no spins, so magnetic order, its heat capacity and its coupling to the lattice are left out. In F1 88% of the rms force at 300 K isn't harmonic, so its values at that temperature and above are rough. For Cu in F1 56% of the rms force isn't harmonic at 100 K, so that element's motion is rough from there. No separate long-range electric term is added to the phonons, so the splitting of longitudinal from transverse optical modes is missing at Γ and rough near it.
